# The electronic properties of each polymorph of K3Na7Li8Si6O3F36

The nominal charges in K3Na7Li8Si6O3F36 are K +1, Na +1, Li +1, Si +4, O -2 and F -1. A search with a learned interatomic potential found its low states, of which a few were chosen to stand for the rest. The states were relaxed in DFT (VASP 6.6.1, r²SCAN+rVV10, PAW, a cutoff of 600 eV, no spin-orbit coupling and no U), keeping their symmetry. They were picked by the potential's energies, as the lowest states of the close polymorphs and of some unlike ones, with samples of the orderings, so some low states are left out. The relaxations used a coarser k-mesh than the final energies and bands. A structure is given by its space group, its conventional cell in Å and degrees, and one atom of each site, with its Wyckoff position and fractional coordinates. Wave vectors and meshes refer to the primitive cell that was calculated, which isn't always the one printed. An atom's neighbours are those within 1.2 times the distance of its nearest, with each distance scaled by the two atoms' covalent radii, and any within the sum of those radii.

The states, with their space group (at a looser tolerance than in the listed structures), their energy in meV per atom above the lowest in DFT and in the learned potential, their volume in Å³/atom, and their r²SCAN+rVV10 gap in eV:
F1-1 (one ordering of polymorph F1), P1: 0.0, 0.0, 11.71, 6.54 (11.75 in the hybrid)
F3-1 (one ordering of polymorph F3), P1: +0.5, +1.2, 11.62, 6.43 (11.62 in the hybrid)
S18 (an ordered state), P1: +1.1, +2.0, 11.53, 6.58 (11.82 in the hybrid)
F2-1 (one ordering of polymorph F2), P1: +1.4, +0.7, 11.90, 6.42 (11.57 in the hybrid)
S15 (an ordered state), P1: +1.5, +1.9, 11.59, 6.63 (11.87 in the hybrid)
S34 (an ordered state), P1: +1.8, +2.5, 11.64, 6.43 (11.65 in the hybrid)
S27 (an ordered state), P1: +1.8, +2.2, 11.58, 6.68 (11.92 in the hybrid)
F1-6 (an ordering of polymorph F1), P1: +1.9, +2.5, 11.72, 6.52 (11.71 in the hybrid)
S35 (an ordered state), P1: +2.1, +2.5, 11.62, 6.46 (11.68 in the hybrid)
S53 (an ordered state), P1: +3.1, +3.2, 11.61, 6.46 (11.68 in the hybrid)
F3-9 (an ordering of polymorph F3), P1: +4.2, +5.9, 11.55, 6.42 (11.61 in the hybrid)
F1-27 (an ordering of polymorph F1), P1: +5.2, +5.3, 11.75, 6.33 (11.52 in the hybrid)
F3-50 (an ordering of polymorph F3), P1: +7.9, +9.2, 11.56, 6.26 (11.44 in the hybrid)
S109 (an ordered state), P1: +8.0, +4.8, 12.09, 6.58 (11.80 in the hybrid)
F2-8 (an ordering of polymorph F2), P1: +8.3, +6.2, 12.05, 6.41 (11.60 in the hybrid)
S93 (an ordered state), P1: +8.3, +4.3, 12.19, 6.59 (11.81 in the hybrid)
F1-188 (an ordering of polymorph F1), P1: +10.5, +9.2, 11.76, 6.55 (11.75 in the hybrid)
S187 (an ordered state), P1: +11.4, +6.2, 12.30, 6.34 (11.55 in the hybrid)
F1-SQS (a special quasirandom structure of polymorph F1), P1: +19.8, +22.4, 11.52, 6.67 (11.89 in the hybrid)
The hybrid's share of exact exchange is 1/ε∞. For S15, F1-27, F1-6, F1-188, S93, S53, F2-1, F2-8, F3-1, F3-9, F3-50, S109, S187, S18, S27, S34 and S35 it was taken from another low structure's ε∞. Any other ordering takes its framework's.

The polymorphs in DFT, with the static energy of the lowest state calculated for each, in meV per atom above the lowest of all and then against the competing mixture:
F1: 0.0, +68.2
F3: +0.5, +68.7
S18: +1.1, +69.2
F2: +1.4, +69.5
S15: +1.5, +69.7
S34: +1.8, +69.9
S27: +1.8, +70.0
S35: +2.1, +70.3
S53: +3.1, +71.3
S109: +8.0, +76.2
S93: +8.3, +76.4
S187: +11.4, +79.6
With the potential's free energies shifted by DFT, the lowest polymorph with DFT and its free energy above the products in meV per atom are F1 at +68.0 at 100 K, F1 at +66.9 at 300 K, F1 at +66.4 at 450 K, F1 at +66.2 at 600 K and F3 at +67.1 at 900 K.

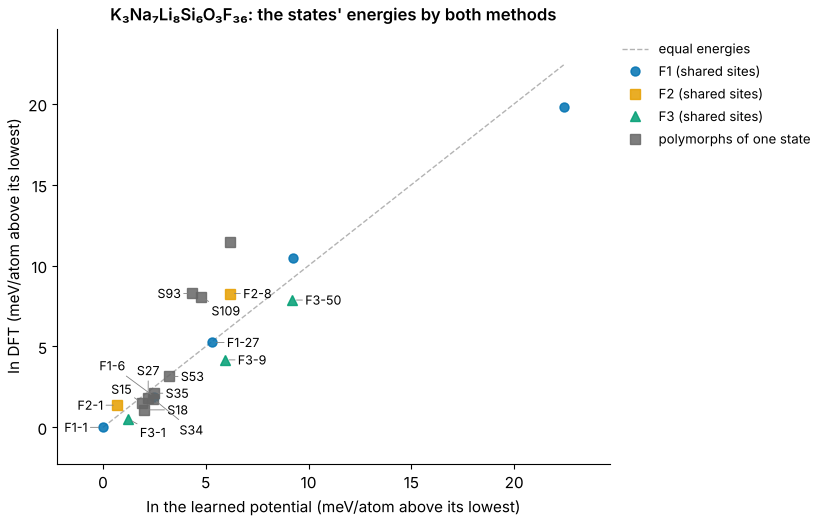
The static energies of the 19 states relaxed in r²SCAN+rVV10 against the learned potential's, by polymorph. Both put F1-1 lowest. After a common shift the two differ by 1.9 meV/atom, as a root mean square.

## Each polymorph's properties

Each polymorph has its own properties, averaged over its own orderings and no others. An ordering's share is the potential's, for all the orderings that it stands for, times the Boltzmann factor of what DFT changes in the energy of its cell. Where one ordering's DFT energy is rough, its polymorph keeps the potential's shares, and DFT moves no weight. An error of 1 meV per atom in a large cell is several kT, so DFT's shares can fall on one ordering by chance, and the average under the potential's own shares follows in brackets. The spread is that over the orderings. The polymorphs' properties are for static structures, with no thermal expansion and no shift of the gap by vibrations.

Polymorph F1 at 100 K: F1-1 100%. That is 1.0 effective orderings, and DFT moved under 0.05% of the weight.
volume: 11.71 Å³/atom, spread 0.00 (11.71)
r²SCAN+rVV10 gap: 6.542 eV, spread 0.000 (6.542)
r²SCAN+rVV10 direct gap: 6.542 eV, spread 0.000 (6.542)
gap in the hybrid: 11.745 eV, spread 0.001 (11.745)
mean inverse hole mass: 0.08 per electron mass, spread 0.00 (0.08)
mean inverse electron mass: 1.52 per electron mass, spread 0.00 (1.52)
framework's ε∞: 1.88

Polymorph F1 at 200 K: F1-1 97%, F1-6 2.5%. That is 1.1 effective orderings, and DFT moved 2.3% of the weight.
volume: 11.71 Å³/atom, spread 0.00 (11.71)
r²SCAN+rVV10 gap: 6.542 eV, spread 0.004 (6.542)
r²SCAN+rVV10 direct gap: 6.542 eV, spread 0.004 (6.542)
gap in the hybrid: 11.744 eV, spread 0.005 (11.745)
mean inverse hole mass: 0.08 per electron mass, spread 0.00 (0.08)
mean inverse electron mass: 1.52 per electron mass, spread 0.01 (1.52)
framework's ε∞: 1.88

Polymorph F1 at 300 K: F1-1 87%, F1-6 13%. That is 1.3 effective orderings, and DFT moved 9.4% of the weight.
volume: 11.71 Å³/atom, spread 0.00 (11.71)
r²SCAN+rVV10 gap: 6.539 eV, spread 0.009 (6.541)
r²SCAN+rVV10 direct gap: 6.539 eV, spread 0.009 (6.542)
gap in the hybrid: 11.741 eV, spread 0.011 (11.744)
mean inverse hole mass: 0.08 per electron mass, spread 0.01 (0.08)
mean inverse electron mass: 1.51 per electron mass, spread 0.02 (1.52)
framework's ε∞: 1.88, over 87% of the weight

Polymorph F1 at 450 K: F1-1 66%, F1-6 33%. That is 1.8 effective orderings, and DFT moved 18% of the weight.
volume: 11.71 Å³/atom, spread 0.01 (11.71)
r²SCAN+rVV10 gap: 6.532 eV, spread 0.022 (6.536)
r²SCAN+rVV10 direct gap: 6.532 eV, spread 0.022 (6.536)
gap in the hybrid: 11.732 eV, spread 0.025 (11.738)
mean inverse hole mass: 0.07 per electron mass, spread 0.01 (0.08)
mean inverse electron mass: 1.50 per electron mass, spread 0.03 (1.51)
framework's ε∞: 1.88, over 66% of the weight

Polymorph F1 at 600 K: F1-6 48%, F1-1 48%, F1-27 4.5%. That is 2.2 effective orderings, and DFT moved 18% of the weight.
volume: 11.72 Å³/atom, spread 0.01 (11.71)
r²SCAN+rVV10 gap: 6.521 eV, spread 0.042 (6.523)
r²SCAN+rVV10 direct gap: 6.521 eV, spread 0.042 (6.523)
gap in the hybrid: 11.720 eV, spread 0.047 (11.723)
mean inverse hole mass: 0.07 per electron mass, spread 0.01 (0.07)
mean inverse electron mass: 1.49 per electron mass, spread 0.03 (1.50)
framework's ε∞: 1.88, over 48% of the weight

Polymorph F1 at 750 K: F1-6 54%, F1-1 34%, F1-27 11%. That is 2.4 effective orderings, and DFT moved 15% of the weight.
volume: 11.72 Å³/atom, spread 0.01 (11.72)
r²SCAN+rVV10 gap: 6.505 eV, spread 0.062 (6.504)
r²SCAN+rVV10 direct gap: 6.505 eV, spread 0.062 (6.504)
gap in the hybrid: 11.702 eV, spread 0.068 (11.701)
mean inverse hole mass: 0.06 per electron mass, spread 0.01 (0.07)
mean inverse electron mass: 1.48 per electron mass, spread 0.03 (1.49)
framework's ε∞: 1.88, over 34% of the weight

Polymorph F1 at 900 K: F1-6 53%, F1-1 25%, F1-27 19%, F1-188 2.1%. That is 2.6 effective orderings, and DFT moved 14% of the weight.
volume: 11.72 Å³/atom, spread 0.01 (11.73)
r²SCAN+rVV10 gap: 6.489 eV, spread 0.076 (6.486)
r²SCAN+rVV10 direct gap: 6.489 eV, spread 0.076 (6.486)
gap in the hybrid: 11.684 eV, spread 0.083 (11.681)
mean inverse hole mass: 0.06 per electron mass, spread 0.01 (0.07)
mean inverse electron mass: 1.48 per electron mass, spread 0.03 (1.48)
framework's ε∞: 1.88, over 25% of the weight

Polymorph F1 at 1050 K: F1-6 49%, F1-27 27%, F1-1 19%, F1-188 5.3%. That is 2.8 effective orderings, and DFT moved 13% of the weight.
volume: 11.73 Å³/atom, spread 0.02 (11.73)
r²SCAN+rVV10 gap: 6.474 eV, spread 0.085 (6.474)
r²SCAN+rVV10 direct gap: 6.474 eV, spread 0.085 (6.474)
gap in the hybrid: 11.668 eV, spread 0.093 (11.668)
mean inverse hole mass: 0.06 per electron mass, spread 0.01 (0.06)
mean inverse electron mass: 1.47 per electron mass, spread 0.03 (1.48)
framework's ε∞: 1.88, over 19% of the weight

Polymorph F1 at 1200 K: F1-6 44%, F1-27 32%, F1-1 14%, F1-188 10%. That is 3.1 effective orderings, and DFT moved 13% of the weight.
volume: 11.73 Å³/atom, spread 0.02 (11.74)
r²SCAN+rVV10 gap: 6.465 eV, spread 0.090 (6.469)
r²SCAN+rVV10 direct gap: 6.465 eV, spread 0.090 (6.469)
gap in the hybrid: 11.658 eV, spread 0.099 (11.662)
mean inverse hole mass: 0.06 per electron mass, spread 0.02 (0.06)
mean inverse electron mass: 1.47 per electron mass, spread 0.03 (1.47)
framework's ε∞: 1.88, over 14% of the weight

Polymorph F1 at 1500 K: F1-27 36%, F1-6 32%, F1-188 24%, F1-1 8.0%. That is 3.4 effective orderings, and DFT moved 16% of the weight.
volume: 11.74 Å³/atom, spread 0.02 (11.75)
r²SCAN+rVV10 gap: 6.461 eV, spread 0.096 (6.474)
r²SCAN+rVV10 direct gap: 6.461 eV, spread 0.096 (6.474)
gap in the hybrid: 11.653 eV, spread 0.104 (11.667)
mean inverse hole mass: 0.06 per electron mass, spread 0.02 (0.05)
mean inverse electron mass: 1.47 per electron mass, spread 0.02 (1.48)
framework's ε∞: 1.88, over 8.0% of the weight

Polymorph F1 at 1800 K: F1-188 39%, F1-27 34%, F1-6 22%, F1-1 4.7%. That is 3.1 effective orderings, and DFT moved 15% of the weight.
volume: 11.75 Å³/atom, spread 0.02 (11.75)
r²SCAN+rVV10 gap: 6.469 eV, spread 0.097 (6.485)
r²SCAN+rVV10 direct gap: 6.469 eV, spread 0.097 (6.485)
gap in the hybrid: 11.661 eV, spread 0.105 (11.679)
mean inverse hole mass: 0.05 per electron mass, spread 0.02 (0.05)
mean inverse electron mass: 1.47 per electron mass, spread 0.02 (1.48)
framework's ε∞: 1.88, over 4.7% of the weight

Polymorph F3 at 100 K: F3-1 100%. That is 1.0 effective orderings, and the weights are the potential's.
volume: 11.62 Å³/atom, spread 0.00 (11.62)
r²SCAN+rVV10 gap: 6.434 eV
r²SCAN+rVV10 direct gap: 6.434 eV
gap in the hybrid: 11.621 eV
mean inverse hole mass: 0.06 per electron mass, spread 0.00 (0.06)
mean inverse electron mass: 1.47 per electron mass, spread 0.00 (1.47)

Polymorph F3 at 200 K: F3-1 100%. That is 1.0 effective orderings, and DFT moved 0.4% of the weight.
volume: 11.62 Å³/atom, spread 0.00 (11.62)
r²SCAN+rVV10 gap: 6.434 eV, spread 0.001 (6.434)
r²SCAN+rVV10 direct gap: 6.434 eV, spread 0.001 (6.434)
gap in the hybrid: 11.620 eV, spread 0.001 (11.621)
mean inverse hole mass: 0.06 per electron mass, spread 0.00 (0.06)
mean inverse electron mass: 1.47 per electron mass, spread 0.00 (1.47)

Polymorph F3 at 300 K: F3-1 96%, F3-9 4.1%. That is 1.1 effective orderings, and DFT moved 3.8% of the weight.
volume: 11.61 Å³/atom, spread 0.01 (11.62)
r²SCAN+rVV10 gap: 6.434 eV, spread 0.002 (6.434)
r²SCAN+rVV10 direct gap: 6.434 eV, spread 0.002 (6.434)
gap in the hybrid: 11.620 eV, spread 0.003 (11.621)
mean inverse hole mass: 0.06 per electron mass, spread 0.01 (0.06)
mean inverse electron mass: 1.47 per electron mass, spread 0.01 (1.47)

Polymorph F3 at 450 K: F3-1 82%, F3-9 18%. That is 1.4 effective orderings, and DFT moved 14% of the weight.
volume: 11.60 Å³/atom, spread 0.03 (11.61)
r²SCAN+rVV10 gap: 6.432 eV, spread 0.006 (6.434)
r²SCAN+rVV10 direct gap: 6.432 eV, spread 0.006 (6.434)
gap in the hybrid: 11.618 eV, spread 0.007 (11.620)
mean inverse hole mass: 0.07 per electron mass, spread 0.02 (0.06)
mean inverse electron mass: 1.47 per electron mass, spread 0.01 (1.47)

Polymorph F3 at 600 K: F3-1 65%, F3-9 34%. That is 1.9 effective orderings, and DFT moved 22% of the weight.
volume: 11.59 Å³/atom, spread 0.03 (11.61)
r²SCAN+rVV10 gap: 6.429 eV, spread 0.016 (6.432)
r²SCAN+rVV10 direct gap: 6.429 eV, spread 0.016 (6.432)
gap in the hybrid: 11.615 eV, spread 0.017 (11.618)
mean inverse hole mass: 0.08 per electron mass, spread 0.03 (0.06)
mean inverse electron mass: 1.46 per electron mass, spread 0.02 (1.47)

Polymorph F3 at 750 K: F3-1 50%, F3-9 47%, F3-50 3.1%. That is 2.1 effective orderings, and DFT moved 23% of the weight.
volume: 11.58 Å³/atom, spread 0.03 (11.60)
r²SCAN+rVV10 gap: 6.423 eV, spread 0.030 (6.427)
r²SCAN+rVV10 direct gap: 6.423 eV, spread 0.030 (6.427)
gap in the hybrid: 11.609 eV, spread 0.031 (11.613)
mean inverse hole mass: 0.09 per electron mass, spread 0.03 (0.07)
mean inverse electron mass: 1.46 per electron mass, spread 0.02 (1.46)

Polymorph F3 at 900 K: F3-9 54%, F3-1 38%, F3-50 7.6%. That is 2.2 effective orderings, and DFT moved 20% of the weight.
volume: 11.57 Å³/atom, spread 0.03 (11.59)
r²SCAN+rVV10 gap: 6.414 eV, spread 0.045 (6.417)
r²SCAN+rVV10 direct gap: 6.414 eV, spread 0.045 (6.418)
gap in the hybrid: 11.600 eV, spread 0.046 (11.603)
mean inverse hole mass: 0.09 per electron mass, spread 0.03 (0.08)
mean inverse electron mass: 1.45 per electron mass, spread 0.02 (1.46)

Polymorph F3 at 1050 K: F3-9 57%, F3-1 29%, F3-50 14%. That is 2.3 effective orderings, and DFT moved 15% of the weight.
volume: 11.57 Å³/atom, spread 0.03 (11.58)
r²SCAN+rVV10 gap: 6.403 eV, spread 0.059 (6.404)
r²SCAN+rVV10 direct gap: 6.403 eV, spread 0.058 (6.405)
gap in the hybrid: 11.588 eV, spread 0.060 (11.590)
mean inverse hole mass: 0.10 per electron mass, spread 0.03 (0.09)
mean inverse electron mass: 1.45 per electron mass, spread 0.02 (1.45)

Polymorph F3 at 1200 K: F3-9 56%, F3-1 22%, F3-50 22%. That is 2.4 effective orderings, and DFT moved 12% of the weight.
volume: 11.56 Å³/atom, spread 0.03 (11.57)
r²SCAN+rVV10 gap: 6.389 eV, spread 0.069 (6.389)
r²SCAN+rVV10 direct gap: 6.390 eV, spread 0.069 (6.390)
gap in the hybrid: 11.575 eV, spread 0.070 (11.575)
mean inverse hole mass: 0.10 per electron mass, spread 0.02 (0.09)
mean inverse electron mass: 1.44 per electron mass, spread 0.02 (1.45)

Polymorph F3 at 1500 K: F3-9 49%, F3-50 37%, F3-1 13%. That is 2.5 effective orderings, and DFT moved 7.5% of the weight.
volume: 11.56 Å³/atom, spread 0.02 (11.57)
r²SCAN+rVV10 gap: 6.362 eV, spread 0.081 (6.360)
r²SCAN+rVV10 direct gap: 6.363 eV, spread 0.081 (6.360)
gap in the hybrid: 11.547 eV, spread 0.082 (11.545)
mean inverse hole mass: 0.10 per electron mass, spread 0.02 (0.10)
mean inverse electron mass: 1.44 per electron mass, spread 0.01 (1.44)

Polymorph F3 at 1800 K: F3-50 52%, F3-9 40%, F3-1 8.4%. That is 2.3 effective orderings, and DFT moved 5.1% of the weight.
volume: 11.56 Å³/atom, spread 0.02 (11.56)
r²SCAN+rVV10 gap: 6.339 eV, spread 0.083 (6.335)
r²SCAN+rVV10 direct gap: 6.339 eV, spread 0.083 (6.336)
gap in the hybrid: 11.523 eV, spread 0.085 (11.520)
mean inverse hole mass: 0.10 per electron mass, spread 0.02 (0.10)
mean inverse electron mass: 1.44 per electron mass, spread 0.01 (1.44)

Polymorph S18, which is taken as one ordered structure:
volume: 11.53 Å³/atom
r²SCAN+rVV10 gap: 6.582 eV
r²SCAN+rVV10 direct gap: 6.582 eV
gap in the hybrid: 11.822 eV
mean inverse hole mass: 0.08 per electron mass
mean inverse electron mass: 1.59 per electron mass

Polymorph F2 at 100 K: F2-1 100%. That is 1.0 effective orderings, and the weights are the potential's.
volume: 11.90 Å³/atom
r²SCAN+rVV10 gap: 6.420 eV
r²SCAN+rVV10 direct gap: 6.420 eV
gap in the hybrid: 11.568 eV
mean inverse hole mass: 0.01 per electron mass
mean inverse electron mass: 1.48 per electron mass

Polymorph F2 at 200 K: F2-1 100%. That is 1.0 effective orderings, and the weights are the potential's.
volume: 11.90 Å³/atom
r²SCAN+rVV10 gap: 6.420 eV
r²SCAN+rVV10 direct gap: 6.420 eV
gap in the hybrid: 11.568 eV
mean inverse hole mass: 0.01 per electron mass
mean inverse electron mass: 1.48 per electron mass

Polymorph F2 at 300 K: F2-1 100%. That is 1.0 effective orderings, and DFT moved 0.1% of the weight.
volume: 11.90 Å³/atom, spread 0.00 (11.90)
r²SCAN+rVV10 gap: 6.420 eV
r²SCAN+rVV10 direct gap: 6.420 eV
gap in the hybrid: 11.568 eV, spread 0.000 (11.568)
mean inverse hole mass: 0.01 per electron mass
mean inverse electron mass: 1.48 per electron mass, spread 0.00 (1.48)

Polymorph F2 at 450 K: F2-1 100%. That is 1.0 effective orderings, and DFT moved 1.1% of the weight.
volume: 11.90 Å³/atom, spread 0.01 (11.90)
r²SCAN+rVV10 gap: 6.420 eV, spread 0.000 (6.420)
r²SCAN+rVV10 direct gap: 6.420 eV, spread 0.000 (6.420)
gap in the hybrid: 11.568 eV, spread 0.001 (11.569)
mean inverse hole mass: 0.01 per electron mass, spread 0.00 (0.01)
mean inverse electron mass: 1.48 per electron mass, spread 0.00 (1.48)

Polymorph F2 at 600 K: F2-1 99%, F2-8 1.1%. That is 1.0 effective orderings, and DFT moved 4.8% of the weight.
volume: 11.90 Å³/atom, spread 0.02 (11.91)
r²SCAN+rVV10 gap: 6.420 eV, spread 0.001 (6.419)
r²SCAN+rVV10 direct gap: 6.420 eV, spread 0.001 (6.419)
gap in the hybrid: 11.569 eV, spread 0.003 (11.570)
mean inverse hole mass: 0.01 per electron mass, spread 0.00 (0.01)
mean inverse electron mass: 1.48 per electron mass, spread 0.00 (1.48)

Polymorph F2 at 750 K: F2-1 95%, F2-8 4.6%. That is 1.1 effective orderings, and DFT moved 11% of the weight.
volume: 11.91 Å³/atom, spread 0.03 (11.92)
r²SCAN+rVV10 gap: 6.419 eV, spread 0.002 (6.418)
r²SCAN+rVV10 direct gap: 6.419 eV, spread 0.001 (6.419)
gap in the hybrid: 11.570 eV, spread 0.007 (11.573)
mean inverse hole mass: 0.01 per electron mass, spread 0.00 (0.01)
mean inverse electron mass: 1.48 per electron mass, spread 0.00 (1.49)

Polymorph F2 at 900 K: F2-1 88%, F2-8 12%. That is 1.3 effective orderings, and DFT moved 18% of the weight.
volume: 11.92 Å³/atom, spread 0.05 (11.94)
r²SCAN+rVV10 gap: 6.419 eV, spread 0.002 (6.418)
r²SCAN+rVV10 direct gap: 6.419 eV, spread 0.002 (6.418)
gap in the hybrid: 11.572 eV, spread 0.011 (11.578)
mean inverse hole mass: 0.01 per electron mass, spread 0.00 (0.01)
mean inverse electron mass: 1.49 per electron mass, spread 0.01 (1.49)

Polymorph F2 at 1050 K: F2-1 76%, F2-8 24%. That is 1.6 effective orderings, and DFT moved 22% of the weight.
volume: 11.94 Å³/atom, spread 0.06 (11.97)
r²SCAN+rVV10 gap: 6.418 eV, spread 0.003 (6.416)
r²SCAN+rVV10 direct gap: 6.418 eV, spread 0.003 (6.417)
gap in the hybrid: 11.576 eV, spread 0.014 (11.583)
mean inverse hole mass: 0.01 per electron mass, spread 0.00 (0.01)
mean inverse electron mass: 1.49 per electron mass, spread 0.01 (1.49)

Polymorph F2 at 1200 K: F2-1 61%, F2-8 39%. That is 1.9 effective orderings, and DFT moved 21% of the weight.
volume: 11.96 Å³/atom, spread 0.07 (11.99)
r²SCAN+rVV10 gap: 6.417 eV, spread 0.003 (6.415)
r²SCAN+rVV10 direct gap: 6.417 eV, spread 0.003 (6.416)
gap in the hybrid: 11.581 eV, spread 0.016 (11.588)
mean inverse hole mass: 0.01 per electron mass, spread 0.00 (0.01)
mean inverse electron mass: 1.49 per electron mass, spread 0.01 (1.50)

Polymorph F2 at 1500 K: F2-8 65%, F2-1 35%. That is 1.8 effective orderings, and DFT moved 14% of the weight.
volume: 12.00 Å³/atom, spread 0.07 (12.02)
r²SCAN+rVV10 gap: 6.415 eV, spread 0.003 (6.414)
r²SCAN+rVV10 direct gap: 6.416 eV, spread 0.003 (6.415)
gap in the hybrid: 11.589 eV, spread 0.015 (11.594)
mean inverse hole mass: 0.01 per electron mass, spread 0.00 (0.01)
mean inverse electron mass: 1.50 per electron mass, spread 0.01 (1.50)

Polymorph F2 at 1800 K: F2-8 81%, F2-1 19%. That is 1.4 effective orderings, and DFT moved 7.2% of the weight.
volume: 12.02 Å³/atom, spread 0.06 (12.03)
r²SCAN+rVV10 gap: 6.414 eV, spread 0.003 (6.413)
r²SCAN+rVV10 direct gap: 6.415 eV, spread 0.002 (6.414)
gap in the hybrid: 11.595 eV, spread 0.013 (11.597)
mean inverse hole mass: 0.01 per electron mass, spread 0.00 (0.01)
mean inverse electron mass: 1.50 per electron mass, spread 0.01 (1.50)

Polymorph S15, which is taken as one ordered structure:
volume: 11.59 Å³/atom
r²SCAN+rVV10 gap: 6.630 eV
r²SCAN+rVV10 direct gap: 6.630 eV
gap in the hybrid: 11.871 eV
mean inverse hole mass: 0.06 per electron mass
mean inverse electron mass: 1.58 per electron mass

Polymorph S34, which is taken as one ordered structure:
volume: 11.64 Å³/atom
r²SCAN+rVV10 gap: 6.434 eV
r²SCAN+rVV10 direct gap: 6.434 eV
gap in the hybrid: 11.653 eV
mean inverse hole mass: 0.04 per electron mass
mean inverse electron mass: 1.52 per electron mass

Polymorph S27, which is taken as one ordered structure:
volume: 11.58 Å³/atom
r²SCAN+rVV10 gap: 6.678 eV
r²SCAN+rVV10 direct gap: 6.678 eV
gap in the hybrid: 11.916 eV
mean inverse hole mass: 0.06 per electron mass
mean inverse electron mass: 1.59 per electron mass

Polymorph S35, which is taken as one ordered structure:
volume: 11.62 Å³/atom
r²SCAN+rVV10 gap: 6.460 eV
r²SCAN+rVV10 direct gap: 6.460 eV
gap in the hybrid: 11.680 eV
mean inverse hole mass: 0.07 per electron mass
mean inverse electron mass: 1.55 per electron mass

Polymorph S53, which is taken as one ordered structure:
volume: 11.61 Å³/atom
r²SCAN+rVV10 gap: 6.463 eV
r²SCAN+rVV10 direct gap: 6.463 eV
gap in the hybrid: 11.681 eV
mean inverse hole mass: 0.09 per electron mass
mean inverse electron mass: 1.53 per electron mass

Polymorph S109, which is taken as one ordered structure:
volume: 12.09 Å³/atom
r²SCAN+rVV10 gap: 6.579 eV
r²SCAN+rVV10 direct gap: 6.579 eV
gap in the hybrid: 11.796 eV
mean inverse hole mass: 0.00 per electron mass
mean inverse electron mass: 1.55 per electron mass

Polymorph S93, which is taken as one ordered structure:
volume: 12.19 Å³/atom
r²SCAN+rVV10 gap: 6.593 eV
r²SCAN+rVV10 direct gap: 6.593 eV
gap in the hybrid: 11.814 eV
mean inverse hole mass: 0.01 per electron mass
mean inverse electron mass: 1.54 per electron mass

Polymorph S187, which is taken as one ordered structure:
volume: 12.30 Å³/atom
r²SCAN+rVV10 gap: 6.340 eV
r²SCAN+rVV10 direct gap: 6.340 eV
gap in the hybrid: 11.549 eV
mean inverse hole mass: 0.01 per electron mass
mean inverse electron mass: 1.50 per electron mass

The average r²SCAN+rVV10 gap of polymorph F1 at 300 K, as each ordering's share times its value:
F1-1: 0.8745 × 6.542 = 5.7212
F1-6: 0.1252 × 6.516 = 0.8158
The sum is 6.5371 over shares of 0.9997, which gives 6.539 eV.

The average r²SCAN+rVV10 gap of polymorph F1 at 900 K, as each ordering's share times its value:
F1-6: 0.5338 × 6.516 = 3.4783
F1-1: 0.2526 × 6.542 = 1.6526
F1-27: 0.1929 × 6.335 = 1.2220
F1-188: 0.0207 × 6.550 = 0.1352
The sum is 6.4882 over shares of 1.0000, which gives 6.489 eV.

The average r²SCAN+rVV10 gap of polymorph F2 at 900 K, as each ordering's share times its value:
F2-1: 0.8780 × 6.420 = 5.6364
F2-8: 0.1220 × 6.413 = 0.7823
The sum is 6.4187 over shares of 1.0000, which gives 6.419 eV.

The average r²SCAN+rVV10 gap of polymorph F3 at 300 K, as each ordering's share times its value:
F3-1: 0.9592 × 6.434 = 6.1715
F3-9: 0.0408 × 6.422 = 0.2622
The sum is 6.4337 over shares of 1.0000, which gives 6.434 eV.

The average r²SCAN+rVV10 gap of polymorph F3 at 900 K, as each ordering's share times its value:
F3-9: 0.5448 × 6.422 = 3.4988
F3-1: 0.3788 × 6.434 = 2.4372
F3-50: 0.0764 × 6.258 = 0.4781
The sum is 6.4140 over shares of 1.0000, which gives 6.414 eV.

The mean density of states of polymorph F1 at 300 K, per eV and atom, every 0.2 eV from -8 eV, with each ordering's valence top or Fermi level at 0:
0.35 0.09 0.00 0.03 0.22 0.20 0.02 0.00 0.00 0.00 0.03 0.50 0.69 0.74 0.38 0.03 0.13 0.45 0.75 0.76 0.51 0.79 0.71 0.26 0.58 0.75 0.98 1.05 0.95 1.06 1.27 1.30 1.02 0.63 0.31 0.01 0.01 0.13 0.20 0.42 0.19 0.01 0.00 0.00 0.00 0.00 0.00 0.00 0.00 0.00 0.00 0.00 0.00 0.00 0.00 0.00 0.00 0.00 0.00 0.00 0.00 0.00 0.00 0.00 0.00 0.00 0.00 0.00 0.00 0.00 0.00 0.00 0.00 0.01 0.03 0.03 0.06 0.04 0.07 0.06 0.05 0.09 0.10 0.09 0.11 0.11 0.15 0.18 0.20 0.21 0.25 0.24 0.23 0.30 0.30 0.32 0.33 0.39 0.40 0.37 0.38 0.38 0.36 0.41 0.38 0.35 0.37 0.35 0.33 0.33 0.33

The mean density of states of polymorph F1 at 900 K, per eV and atom, every 0.2 eV from -8 eV, with each ordering's valence top or Fermi level at 0:
0.26 0.11 0.01 0.06 0.21 0.19 0.01 0.00 0.00 0.00 0.10 0.50 0.71 0.67 0.37 0.05 0.17 0.52 0.69 0.72 0.58 0.75 0.65 0.31 0.58 0.79 0.98 0.98 0.95 1.15 1.23 1.20 0.93 0.60 0.39 0.07 0.05 0.15 0.24 0.31 0.20 0.01 0.00 0.00 0.00 0.00 0.00 0.00 0.00 0.00 0.00 0.00 0.00 0.00 0.00 0.00 0.00 0.00 0.00 0.00 0.00 0.00 0.00 0.00 0.00 0.00 0.00 0.00 0.00 0.00 0.00 0.00 0.00 0.01 0.04 0.04 0.05 0.05 0.07 0.06 0.06 0.08 0.09 0.10 0.11 0.13 0.15 0.18 0.19 0.20 0.24 0.25 0.25 0.29 0.30 0.32 0.34 0.38 0.40 0.37 0.39 0.39 0.36 0.39 0.37 0.36 0.37 0.34 0.33 0.33 0.35

The mean density of states of polymorph F2 at 300 K, per eV and atom, every 0.2 eV from -8 eV, with each ordering's valence top or Fermi level at 0:
0.30 0.05 0.00 0.07 0.24 0.15 0.01 0.00 0.00 0.00 0.17 0.59 0.67 0.64 0.29 0.03 0.29 0.47 0.79 0.71 0.57 0.73 0.61 0.40 0.63 0.92 1.00 1.13 0.89 1.15 1.21 1.18 0.97 0.52 0.09 0.00 0.08 0.14 0.24 0.33 0.14 0.02 0.00 0.00 0.00 0.00 0.00 0.00 0.00 0.00 0.00 0.00 0.00 0.00 0.00 0.00 0.00 0.00 0.00 0.00 0.00 0.00 0.00 0.00 0.00 0.00 0.00 0.00 0.00 0.00 0.00 0.00 0.00 0.02 0.04 0.06 0.04 0.05 0.08 0.06 0.07 0.07 0.12 0.10 0.11 0.16 0.16 0.17 0.18 0.22 0.25 0.25 0.31 0.30 0.32 0.31 0.34 0.34 0.35 0.35 0.36 0.39 0.40 0.40 0.35 0.39 0.34 0.33 0.34 0.37 0.40

The mean density of states of polymorph F2 at 900 K, per eV and atom, every 0.2 eV from -8 eV, with each ordering's valence top or Fermi level at 0:
0.31 0.06 0.00 0.07 0.24 0.16 0.01 0.00 0.00 0.00 0.15 0.58 0.68 0.64 0.30 0.03 0.26 0.48 0.78 0.72 0.58 0.74 0.62 0.38 0.63 0.91 1.01 1.12 0.90 1.15 1.23 1.21 0.96 0.49 0.09 0.00 0.07 0.14 0.25 0.32 0.16 0.02 0.00 0.00 0.00 0.00 0.00 0.00 0.00 0.00 0.00 0.00 0.00 0.00 0.00 0.00 0.00 0.00 0.00 0.00 0.00 0.00 0.00 0.00 0.00 0.00 0.00 0.00 0.00 0.00 0.00 0.00 0.00 0.02 0.04 0.06 0.04 0.05 0.08 0.06 0.07 0.08 0.11 0.10 0.11 0.16 0.16 0.17 0.18 0.22 0.26 0.26 0.31 0.31 0.32 0.31 0.34 0.34 0.35 0.36 0.37 0.40 0.39 0.38 0.35 0.39 0.34 0.34 0.34 0.37 0.39

The mean density of states of polymorph F3 at 300 K, per eV and atom, every 0.2 eV from -8 eV, with each ordering's valence top or Fermi level at 0:
0.18 0.11 0.01 0.11 0.20 0.11 0.06 0.00 0.00 0.00 0.17 0.52 0.79 0.64 0.24 0.03 0.23 0.53 0.79 0.68 0.62 0.78 0.56 0.32 0.51 0.94 1.09 1.14 0.96 1.08 1.37 1.10 0.79 0.57 0.21 0.02 0.18 0.12 0.16 0.33 0.15 0.01 0.00 0.00 0.00 0.00 0.00 0.00 0.00 0.00 0.00 0.00 0.00 0.00 0.00 0.00 0.00 0.00 0.00 0.00 0.00 0.00 0.00 0.00 0.00 0.00 0.00 0.00 0.00 0.00 0.00 0.00 0.00 0.02 0.03 0.06 0.05 0.04 0.07 0.05 0.09 0.07 0.09 0.09 0.10 0.13 0.16 0.16 0.17 0.20 0.25 0.27 0.31 0.30 0.31 0.35 0.36 0.32 0.35 0.37 0.38 0.37 0.43 0.44 0.42 0.35 0.30 0.29 0.31 0.32 0.35

The mean density of states of polymorph F3 at 900 K, per eV and atom, every 0.2 eV from -8 eV, with each ordering's valence top or Fermi level at 0:
0.19 0.06 0.01 0.13 0.18 0.13 0.04 0.00 0.00 0.01 0.19 0.62 0.77 0.58 0.20 0.04 0.25 0.60 0.80 0.67 0.62 0.76 0.52 0.32 0.59 0.98 1.11 1.04 0.98 1.17 1.37 1.00 0.74 0.51 0.20 0.04 0.15 0.09 0.24 0.29 0.14 0.01 0.00 0.00 0.00 0.00 0.00 0.00 0.00 0.00 0.00 0.00 0.00 0.00 0.00 0.00 0.00 0.00 0.00 0.00 0.00 0.00 0.00 0.00 0.00 0.00 0.00 0.00 0.00 0.00 0.00 0.00 0.01 0.02 0.04 0.06 0.04 0.04 0.07 0.05 0.09 0.08 0.09 0.09 0.11 0.12 0.17 0.17 0.16 0.19 0.24 0.27 0.30 0.30 0.32 0.36 0.38 0.34 0.35 0.37 0.38 0.37 0.40 0.42 0.40 0.33 0.32 0.30 0.32 0.31 0.36

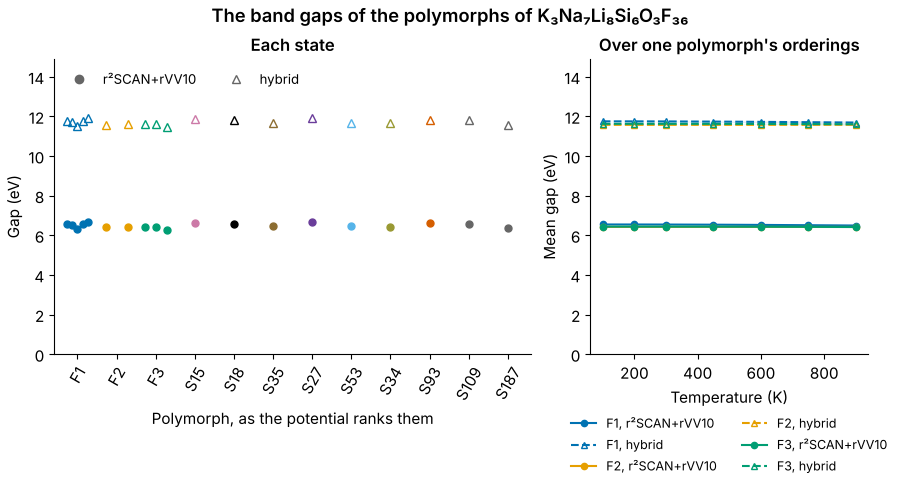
Left, the gaps of each polymorph's states that have DFT, with the hybrid's as triangles; in r²SCAN+rVV10 F1 has 6.33 to 6.67 eV, counting the cell that began quasirandom. Right, each polymorph with shared sites averaged over its own static orderings alone, with their spread shaded. In r²SCAN+rVV10 F1 has 6.54 eV at 300 K and 6.49 at 900 K; F2 has 6.42 eV at 300 K and 6.42 at 900 K; F3 has 6.43 eV at 300 K and 6.41 at 900 K.

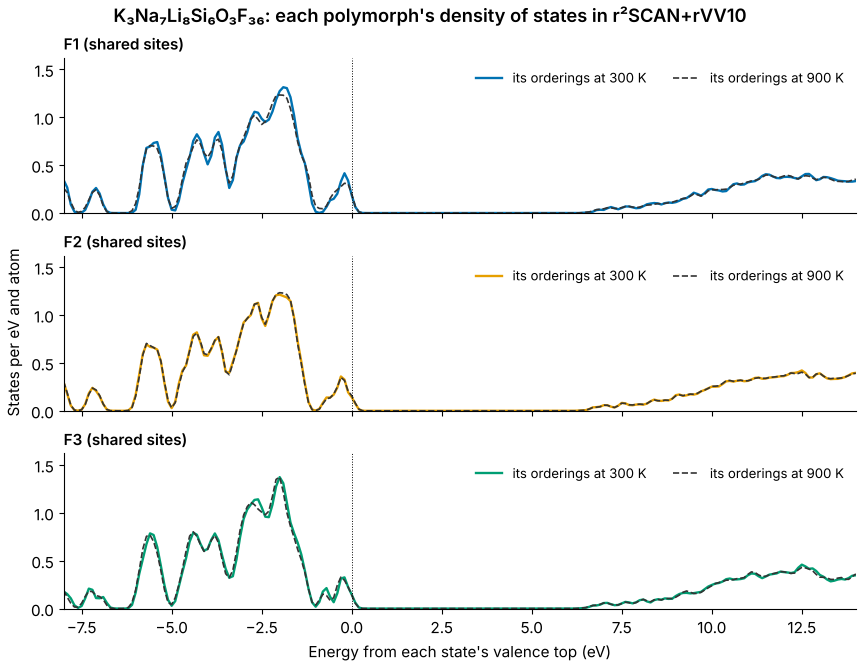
The density of states of F1, F2 and F3, the lowest 3 polymorphs in the potential at 300 K that have DFT. F1, F2 and F3 are each averaged over its own static orderings, as weighted at 300 and 900 K. Each state's valence top is put at 0, and each is smeared by 0.1 eV.
